# The search for the structures of TaVCu18As3PO24

The nominal charges in TaVCu18As3PO24 are Ta +5, V +5, Cu +1, As +5, P +5 and O -2. A search relaxed 28585 starts, in cells of up to 48 atoms, and found 2955 distinct states, numbered from the lowest. These energies come from a learned interatomic potential, not from DFT, and are for static structures at zero pressure. They are in meV per atom above the lowest state. A structure is given by its space group, its conventional cell in Å and degrees, and one atom of each site, with its Wyckoff position and fractional coordinates. Wave vectors and meshes refer to the primitive cell that was calculated, which isn't always the one printed. An atom's neighbours are those within 1.2 times the distance of its nearest, with each distance scaled by the two atoms' covalent radii, and any within the sum of those radii.

## The course of the search

Of the states, 210 lie within 5 meV/atom of the lowest, 346 within 10, 1201 within 25, 1789 within 50 and 2622 within 100. After the first search, 3 more lineages each began from starts of their own, and then all were merged. Before the merger the first search ended at +0.3 meV/atom, and the others at +0.3, +0.4 and 0.0. No start reached the lowest state directly: it came from changing or reordering another. Within 50 meV/atom of it, starts reached 1783 states, 1366 of them only once and 155 twice. By the Chao1 estimate about 5976 more in that range were missed.

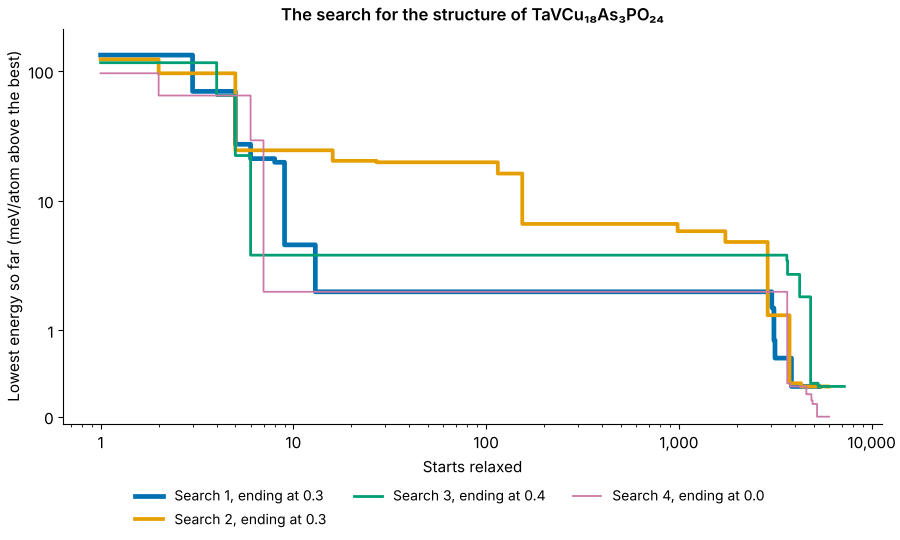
The lowest energy against the number of starts in 4 independent searches, which ended at 0.3, 0.3, 0.4 and 0.0 meV/atom above the lowest state. They were then merged, and 3,960 more starts, not shown, found nothing lower. The energy axis is linear up to 1 meV/atom and logarithmic above.

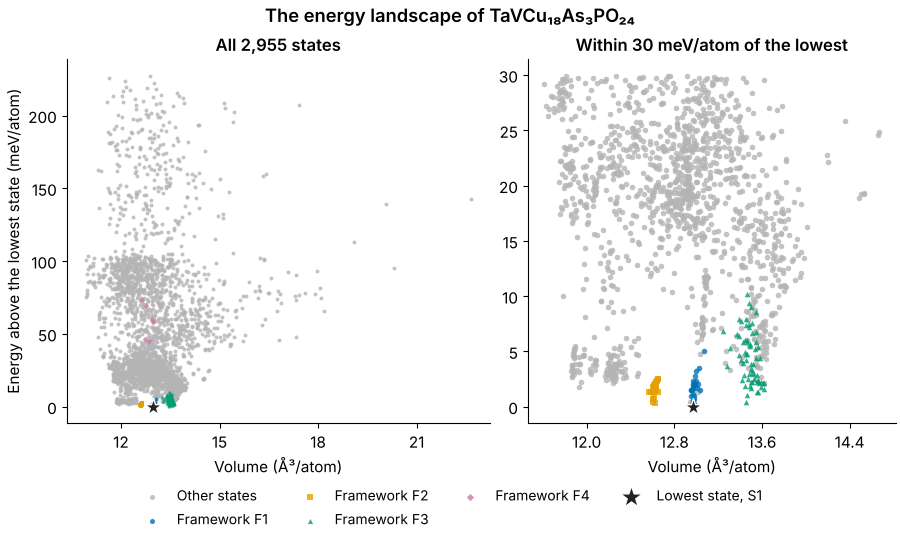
The energy and volume of the 2,955 states that the search relaxed fully, of which 1,426 lie within 30 meV/atom of the lowest. The lowest, S1, has space group P1 and 12.97 Å³/atom. Only the lower starts were followed to the end, so high states are under-counted. A framework's colour marks any state that loosely matches its geometry, in a cell of any size.

## The low-lying structures

S1, with 48 atoms in the cell that was calculated:
P1; a 8.195, b 8.290, c 9.743, α 91.9, β 91.5, γ 109.6
Ta 0.196 0.434 0.443
V 0.302 0.561 0.050
Cu 0.125 0.605 0.785
Cu 0.205 0.020 0.910
Cu 0.705 0.496 0.007
Cu 0.782 0.505 0.491
Cu 0.965 0.299 0.934
Cu 0.375 0.404 0.722
Cu 0.462 0.265 0.439
Cu 0.540 0.711 0.568
Cu 0.055 0.164 0.689
Cu 0.113 0.153 0.154
Cu 0.302 0.971 0.591
Cu 0.725 0.079 0.374
Cu 0.786 0.934 0.114
Cu 0.845 0.378 0.225
Cu 0.406 0.847 0.331
Cu 0.448 0.842 0.825
Cu 0.640 0.634 0.264
Cu 0.040 0.719 0.057
As 0.861 0.766 0.782
As 0.639 0.237 0.720
As 0.975 0.901 0.386
P 0.531 0.102 0.109
O 0.919 0.615 0.698
O 0.818 0.212 0.782
O 0.582 0.392 0.800
O 0.357 0.105 0.057
O 0.671 0.279 0.092
O 0.471 0.050 0.731
O 0.840 0.728 0.954
O 0.661 0.271 0.548
O 0.265 0.274 0.346
O 0.155 0.872 0.444
O 0.930 0.068 0.461
O 0.682 0.795 0.723
O 0.030 0.953 0.774
O 0.802 0.722 0.409
O 0.164 0.392 0.632
O 0.988 0.922 0.212
O 0.586 0.963 0.035
O 0.492 0.553 0.115
O 0.240 0.706 0.144
O 0.997 0.455 0.370
O 0.373 0.644 0.428
O 0.144 0.359 0.063
O 0.522 0.074 0.268
O 0.333 0.612 0.875
Ta has 4 O at 1.82–1.89 Å; V has 4 O at 1.69–1.77 Å; Cu has 2 to 4 O at 1.81–2.29 Å (uncounted ones from 2.28); As has 4 O at 1.65–1.71 Å; P has 4 O at 1.51–1.57 Å.
Volume 12.97 Å³/atom. Energy 0.0 meV/atom.
By those neighbours, no two Ta share an anion; no two V share an anion; the Cu polyhedra share corners with one another and form isolated groups; no two As share an anion; no two P share an anion. All the bonds between cations and anions together form a three-dimensional network.

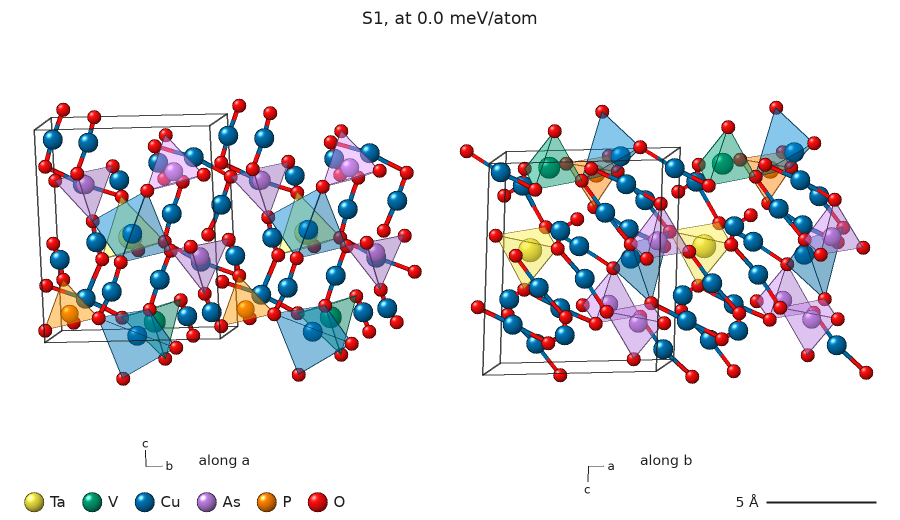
S1, at 0.0 meV/atom, seen along a (left) and along b (right), with its conventional cell outlined. Polyhedra are drawn round Ta, V, Cu, As and P where four to nine neighbours enclose it.

S2, with 48 atoms in the cell that was calculated:
P1; a 8.190, b 8.272, c 9.777, α 92.1, β 91.6, γ 109.8
Ta 0.641 0.232 0.713
V 0.202 0.442 0.452
Cu 0.110 0.575 0.787
Cu 0.201 0.028 0.900
Cu 0.715 0.508 0.009
Cu 0.792 0.513 0.475
Cu 0.983 0.281 0.935
Cu 0.371 0.393 0.726
Cu 0.466 0.284 0.436
Cu 0.536 0.703 0.571
Cu 0.056 0.154 0.673
Cu 0.120 0.165 0.169
Cu 0.292 0.964 0.587
Cu 0.722 0.075 0.377
Cu 0.790 0.940 0.115
Cu 0.869 0.375 0.233
Cu 0.399 0.846 0.340
Cu 0.426 0.818 0.825
Cu 0.639 0.645 0.269
Cu 0.046 0.735 0.054
As 0.862 0.759 0.779
As 0.530 0.107 0.108
As 0.304 0.565 0.063
P 0.973 0.905 0.382
O 0.902 0.589 0.704
O 0.838 0.205 0.785
O 0.569 0.384 0.817
O 0.345 0.127 0.051
O 0.696 0.295 0.094
O 0.465 0.018 0.724
O 0.847 0.739 0.952
O 0.672 0.282 0.527
O 0.264 0.296 0.357
O 0.143 0.894 0.435
O 0.922 0.046 0.457
O 0.683 0.789 0.721
O 0.038 0.937 0.756
O 0.825 0.730 0.395
O 0.171 0.390 0.626
O 0.986 0.936 0.225
O 0.586 0.953 0.027
O 0.488 0.546 0.122
O 0.249 0.721 0.141
O 0.015 0.452 0.383
O 0.362 0.645 0.437
O 0.139 0.377 0.081
O 0.514 0.076 0.280
O 0.319 0.591 0.891
Ta has 4 O at 1.82–1.89 Å; V has 4 O at 1.68–1.78 Å; Cu has 2 to 4 O at 1.81–2.31 Å (uncounted ones from 2.28); As has 4 O at 1.65–1.71 Å; P has 4 O at 1.51–1.57 Å.
Volume 12.96 Å³/atom. Energy +0.1 meV/atom.
By those neighbours, no two Ta share an anion; no two V share an anion; the Cu polyhedra share corners with one another and form isolated groups; no two As share an anion; no two P share an anion. All the bonds between cations and anions together form a three-dimensional network.

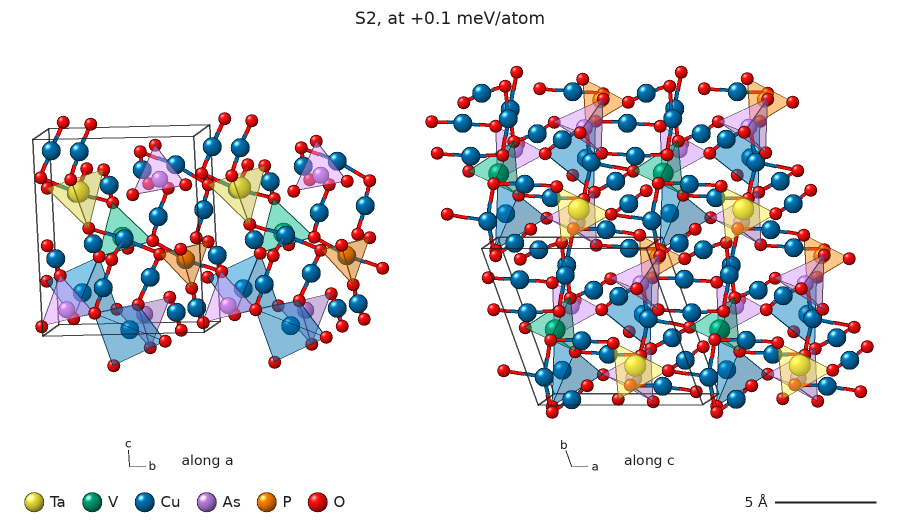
S2, at +0.1 meV/atom, seen along a (left) and along c (right), with its conventional cell outlined. Polyhedra are drawn round Ta, V, Cu, As and P where four to nine neighbours enclose it.

S3, with 48 atoms in the cell that was calculated:
P1; a 8.182, b 8.300, c 9.759, α 91.9, β 91.5, γ 109.8
Ta 0.192 0.429 0.448
V 0.535 0.105 0.109
Cu 0.117 0.602 0.786
Cu 0.191 0.028 0.897
Cu 0.726 0.511 0.996
Cu 0.779 0.512 0.495
Cu 0.962 0.300 0.933
Cu 0.367 0.389 0.726
Cu 0.460 0.264 0.440
Cu 0.542 0.702 0.574
Cu 0.045 0.156 0.686
Cu 0.131 0.161 0.151
Cu 0.299 0.966 0.589
Cu 0.723 0.082 0.377
Cu 0.791 0.938 0.108
Cu 0.851 0.385 0.225
Cu 0.407 0.846 0.343
Cu 0.451 0.834 0.826
Cu 0.634 0.639 0.260
Cu 0.047 0.734 0.048
As 0.636 0.230 0.720
As 0.973 0.904 0.383
As 0.306 0.565 0.053
P 0.863 0.767 0.780
O 0.913 0.626 0.707
O 0.817 0.207 0.781
O 0.574 0.377 0.805
O 0.343 0.109 0.043
O 0.694 0.302 0.080
O 0.474 0.037 0.725
O 0.850 0.740 0.938
O 0.661 0.275 0.550
O 0.264 0.276 0.346
O 0.150 0.871 0.442
O 0.931 0.071 0.459
O 0.693 0.778 0.725
O 0.011 0.940 0.764
O 0.798 0.724 0.404
O 0.161 0.387 0.637
O 0.990 0.930 0.210
O 0.591 0.951 0.021
O 0.491 0.544 0.108
O 0.249 0.717 0.137
O 0.993 0.452 0.377
O 0.369 0.641 0.436
O 0.142 0.376 0.066
O 0.514 0.073 0.287
O 0.324 0.602 0.882
Ta has 4 O at 1.82–1.89 Å; V has 4 O at 1.69–1.78 Å; Cu has 2 to 4 O at 1.82–2.33 Å (uncounted ones from 2.29); As has 4 O at 1.66–1.71 Å; P has 4 O at 1.51–1.57 Å.
Volume 12.97 Å³/atom. Energy +0.2 meV/atom.
By those neighbours, no two Ta share an anion; no two V share an anion; the Cu polyhedra share corners with one another and form isolated groups and chains; no two As share an anion; no two P share an anion. All the bonds between cations and anions together form a three-dimensional network.

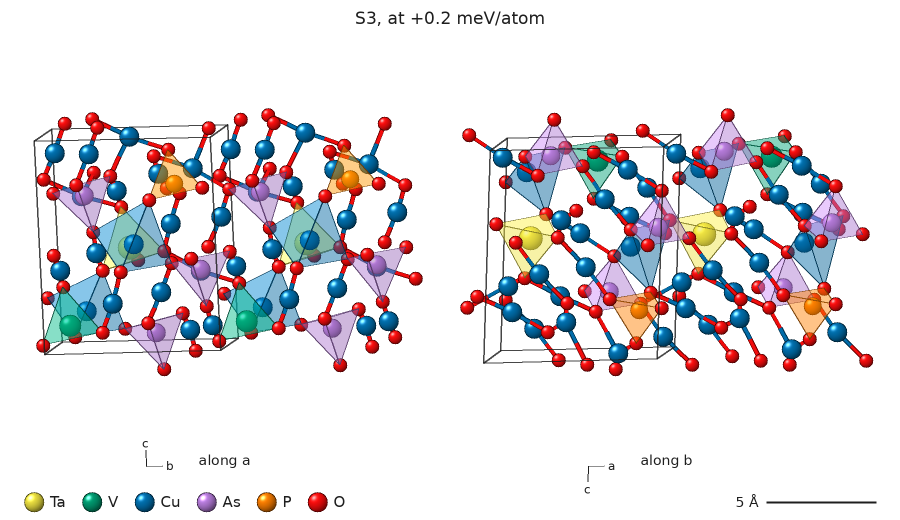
S3, at +0.2 meV/atom, seen along a (left) and along b (right), with its conventional cell outlined. Polyhedra are drawn round Ta, V, Cu, As and P where four to nine neighbours enclose it.

S4, with 48 atoms in the cell that was calculated:
P1; a 8.200, b 8.273, c 9.781, α 92.1, β 91.6, γ 109.9
Ta 0.195 0.437 0.446
V 0.633 0.231 0.713
Cu 0.119 0.596 0.787
Cu 0.207 0.020 0.907
Cu 0.711 0.491 0.001
Cu 0.780 0.509 0.487
Cu 0.970 0.295 0.929
Cu 0.375 0.397 0.724
Cu 0.465 0.273 0.436
Cu 0.539 0.712 0.572
Cu 0.051 0.163 0.689
Cu 0.127 0.154 0.155
Cu 0.300 0.968 0.595
Cu 0.726 0.090 0.377
Cu 0.788 0.935 0.115
Cu 0.848 0.382 0.225
Cu 0.409 0.851 0.333
Cu 0.438 0.833 0.831
Cu 0.636 0.640 0.267
Cu 0.041 0.718 0.056
As 0.861 0.764 0.783
As 0.975 0.908 0.387
As 0.308 0.558 0.056
P 0.534 0.101 0.107
O 0.918 0.613 0.698
O 0.818 0.219 0.782
O 0.578 0.385 0.803
O 0.362 0.107 0.053
O 0.678 0.277 0.090
O 0.469 0.033 0.732
O 0.842 0.726 0.954
O 0.664 0.275 0.536
O 0.267 0.282 0.346
O 0.155 0.879 0.444
O 0.934 0.077 0.461
O 0.679 0.791 0.728
O 0.027 0.953 0.774
O 0.800 0.730 0.411
O 0.167 0.393 0.634
O 0.989 0.926 0.213
O 0.586 0.959 0.035
O 0.494 0.543 0.114
O 0.244 0.703 0.142
O 0.997 0.459 0.372
O 0.371 0.650 0.432
O 0.150 0.363 0.061
O 0.523 0.075 0.265
O 0.327 0.599 0.886
Ta has 4 O at 1.82–1.89 Å; V has 4 O at 1.68–1.78 Å; Cu has 2 to 4 O at 1.81–2.32 Å (uncounted ones from 2.32); As has 4 O at 1.66–1.71 Å; P has 4 O at 1.51–1.57 Å.
Volume 12.98 Å³/atom. Energy +0.3 meV/atom.
By those neighbours, no two Ta share an anion; no two V share an anion; the Cu polyhedra share corners with one another and form isolated groups; no two As share an anion; no two P share an anion. All the bonds between cations and anions together form a three-dimensional network.

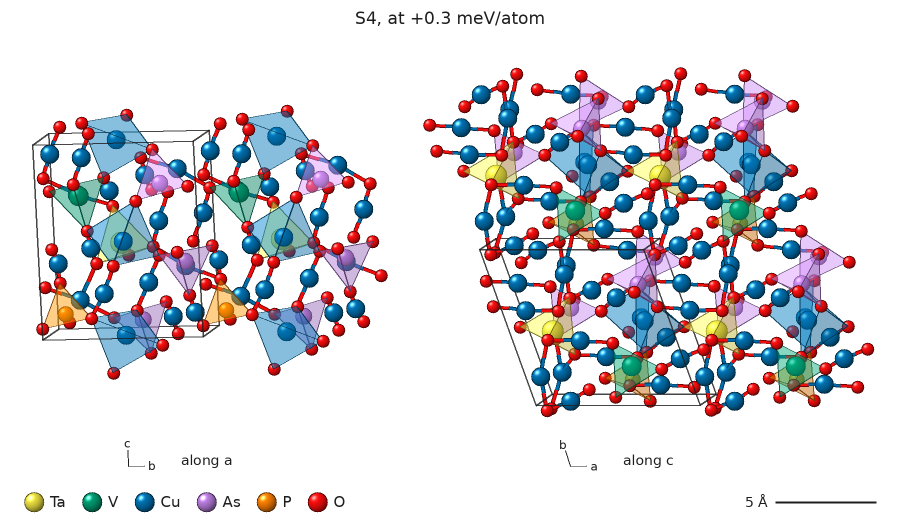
S4, at +0.3 meV/atom, seen along a (left) and along c (right), with its conventional cell outlined. Polyhedra are drawn round Ta, V, Cu, As and P where four to nine neighbours enclose it.

S5, with 48 atoms in the cell that was calculated:
C2; a 10.169, b 14.383, c 9.463, α 90.0, β 118.9, γ 90.0
Ta 2b 0.500 0.301 0.500
V 2b 0.500 0.636 0.500
Cu 4c 0.749 0.990 0.856
Cu 4c 0.243 0.171 0.364
Cu 4c 0.254 0.011 0.651
Cu 4c 0.744 0.829 0.140
Cu 4c 0.490 0.158 0.754
Cu 4c 0.005 0.997 0.257
Cu 4c 0.250 0.157 0.852
Cu 4c 0.250 0.841 0.356
Cu 4c 0.501 0.832 0.748
As 2b 0.500 0.972 0.500
As 2a 0.500 0.694 0.000
As 2a 0.500 0.361 0.000
P 2a 0.500 0.029 0.000
O 4c 0.392 0.901 0.549
O 4c 0.117 0.066 0.452
O 4c 0.601 0.094 0.959
O 4c 0.893 0.932 0.050
O 4c 0.403 0.968 0.855
O 4c 0.608 0.041 0.656
O 4c 0.619 0.227 0.441
O 4c 0.607 0.764 0.951
O 4c 0.390 0.625 0.845
O 4c 0.605 0.708 0.657
O 4c 0.390 0.292 0.846
O 4c 0.618 0.382 0.664
Ta has 4 O at 1.84–1.89 Å; V has 4 O at 1.70–1.78 Å; Cu has 2 O at 1.86–1.96 Å; As has 4 O at 1.67–1.72 Å; P has 4 O at 1.52–1.57 Å.
Volume 12.62 Å³/atom. Energy +0.4 meV/atom.
By those neighbours, no two Ta share an anion; no two V share an anion; the Cu polyhedra share corners with one another and form isolated groups; no two As share an anion; no two P share an anion. All the bonds between cations and anions together form a three-dimensional network.

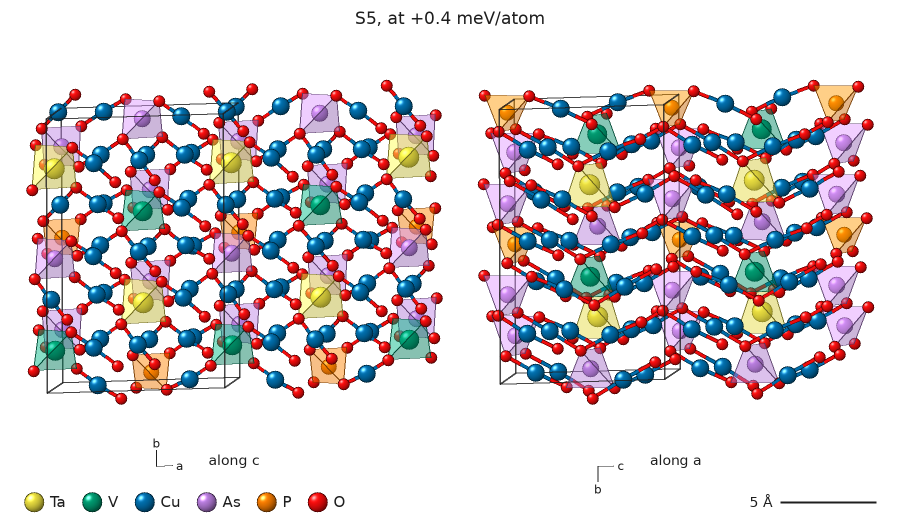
S5, at +0.4 meV/atom, seen along c (left) and along a (right), with its conventional cell outlined. Polyhedra are drawn round Ta, V, As and P.

S6, with 48 atoms in the cell that was calculated:
C2; a 10.173, b 14.360, c 9.461, α 90.0, β 118.9, γ 90.0
Ta 2a 0.500 0.302 0.000
V 2a 0.500 0.970 0.000
Cu 4c 0.746 0.991 0.353
Cu 4c 0.245 0.172 0.860
Cu 4c 0.258 0.009 0.149
Cu 4c 0.745 0.829 0.638
Cu 4c 0.488 0.157 0.252
Cu 4c 0.498 0.498 0.752
Cu 4c 0.252 0.154 0.354
Cu 4c 0.252 0.842 0.857
Cu 4c 0.496 0.831 0.245
As 2b 0.500 0.694 0.500
As 2a 0.500 0.638 0.000
As 2b 0.500 0.361 0.500
P 2b 0.500 0.027 0.500
O 4c 0.385 0.900 0.051
O 4c 0.110 0.067 0.954
O 4c 0.600 0.092 0.458
O 4c 0.891 0.932 0.546
O 4c 0.403 0.966 0.356
O 4c 0.606 0.042 0.156
O 4c 0.620 0.227 0.943
O 4c 0.606 0.765 0.449
O 4c 0.390 0.625 0.346
O 4c 0.606 0.706 0.157
O 4c 0.391 0.293 0.345
O 4c 0.615 0.381 0.165
Ta has 4 O at 1.84–1.89 Å; V has 4 O at 1.70–1.78 Å; Cu has 2 O at 1.86–1.96 Å; As has 4 O at 1.67–1.71 Å; P has 4 O at 1.52–1.57 Å.
Volume 12.61 Å³/atom. Energy +0.4 meV/atom.
By those neighbours, no two Ta share an anion; no two V share an anion; the Cu polyhedra share corners with one another and form isolated groups; no two As share an anion; no two P share an anion. All the bonds between cations and anions together form a three-dimensional network.

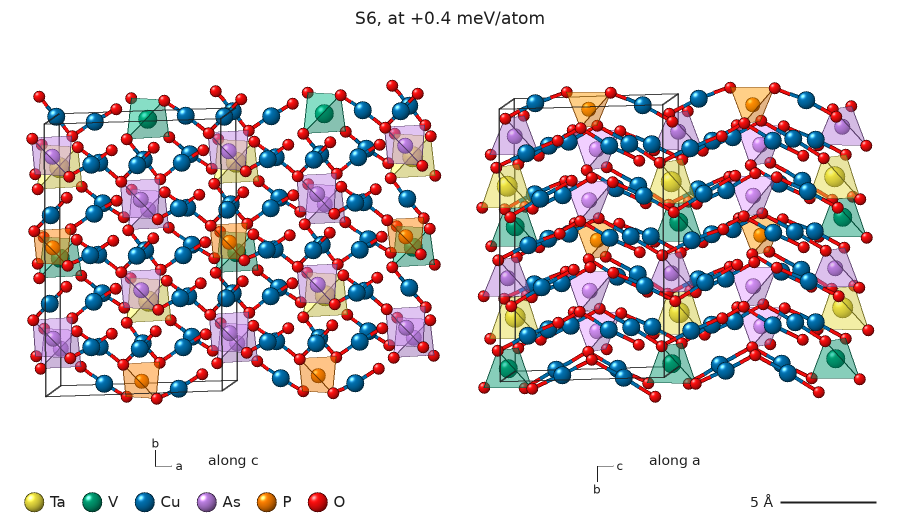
S6, at +0.4 meV/atom, seen along c (left) and along a (right), with its conventional cell outlined. Polyhedra are drawn round Ta, V, As and P.

S7, with 48 atoms in the cell that was calculated:
P1; a 8.185, b 8.286, c 9.765, α 92.0, β 91.4, γ 109.7
Ta 0.526 0.104 0.112
V 0.200 0.432 0.454
Cu 0.120 0.598 0.779
Cu 0.176 0.045 0.892
Cu 0.738 0.518 0.999
Cu 0.786 0.505 0.496
Cu 0.965 0.304 0.932
Cu 0.369 0.383 0.725
Cu 0.453 0.267 0.452
Cu 0.540 0.688 0.571
Cu 0.045 0.159 0.673
Cu 0.115 0.177 0.161
Cu 0.299 0.965 0.594
Cu 0.712 0.070 0.389
Cu 0.794 0.937 0.107
Cu 0.867 0.381 0.238
Cu 0.398 0.836 0.354
Cu 0.456 0.823 0.821
Cu 0.632 0.635 0.258
Cu 0.057 0.751 0.042
As 0.638 0.226 0.721
As 0.972 0.898 0.384
As 0.305 0.572 0.054
P 0.864 0.766 0.774
O 0.917 0.624 0.702
O 0.823 0.207 0.780
O 0.573 0.369 0.810
O 0.325 0.121 0.040
O 0.700 0.316 0.096
O 0.479 0.031 0.725
O 0.854 0.742 0.932
O 0.661 0.272 0.552
O 0.254 0.279 0.362
O 0.152 0.873 0.444
O 0.915 0.051 0.468
O 0.691 0.769 0.720
O 0.008 0.941 0.755
O 0.807 0.709 0.394
O 0.170 0.391 0.630
O 0.993 0.939 0.213
O 0.598 0.948 0.014
O 0.482 0.538 0.112
O 0.263 0.740 0.129
O 0.013 0.447 0.389
O 0.367 0.627 0.435
O 0.129 0.393 0.076
O 0.502 0.067 0.302
O 0.322 0.594 0.881
Ta has 4 O at 1.82–1.89 Å; V has 4 O at 1.69–1.77 Å; Cu has 2 to 4 O at 1.81–2.33 Å (uncounted ones from 2.31); As has 4 O at 1.66–1.71 Å; P has 4 O at 1.51–1.57 Å.
Volume 12.97 Å³/atom. Energy +0.4 meV/atom.
By those neighbours, no two Ta share an anion; no two V share an anion; the Cu polyhedra share corners with one another and form chains; no two As share an anion; no two P share an anion. All the bonds between cations and anions together form a three-dimensional network.

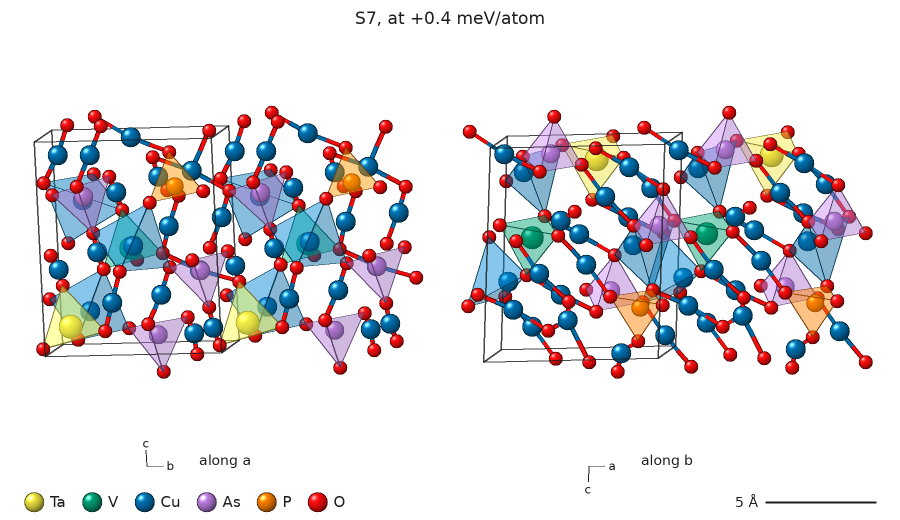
S7, at +0.4 meV/atom, seen along a (left) and along b (right), with its conventional cell outlined. Polyhedra are drawn round Ta, V, Cu, As and P where four to nine neighbours enclose it.

S8, with 48 atoms in the cell that was calculated:
P1; a 6.263, b 10.049, c 11.492, α 67.4, β 83.2, γ 75.3
Ta 0.777 0.044 0.728
V 0.023 0.971 0.008
Cu 0.126 0.937 0.463
Cu 0.323 0.002 0.646
Cu 0.697 0.048 0.253
Cu 0.215 0.677 0.345
Cu 0.640 0.935 0.497
Cu 0.565 0.311 0.399
Cu 0.200 0.715 0.894
Cu 0.675 0.709 0.948
Cu 0.058 0.607 0.131
Cu 0.563 0.595 0.194
Cu 0.194 0.398 0.550
Cu 0.494 0.969 0.992
Cu 0.028 0.284 0.791
Cu 0.543 0.288 0.844
Cu 0.677 0.421 0.603
Cu 0.569 0.660 0.729
Cu 0.203 0.071 0.208
Cu 0.179 0.349 0.009
As 0.085 0.633 0.678
As 0.677 0.361 0.060
As 0.071 0.294 0.347
P 0.708 0.701 0.382
O 0.226 0.015 0.073
O 0.786 0.993 0.087
O 0.122 0.736 0.526
O 0.183 0.120 0.349
O 0.698 0.248 0.211
O 0.637 0.866 0.368
O 0.608 0.021 0.615
O 0.045 0.978 0.662
O 0.280 0.635 0.768
O 0.845 0.686 0.745
O 0.044 0.408 0.196
O 0.120 0.786 0.023
O 0.702 0.904 0.880
O 0.580 0.538 0.056
O 0.525 0.674 0.319
O 0.927 0.669 0.315
O 0.260 0.334 0.416
O 0.849 0.298 0.442
O 0.978 0.091 0.849
O 0.139 0.454 0.690
O 0.711 0.612 0.523
O 0.616 0.242 0.701
O 0.482 0.329 0.990
O 0.900 0.350 0.967
Ta has 5 O at 1.83–2.23 Å, not counting any longer bonds; V has 4 O at 1.65–1.77 Å; Cu has 2 or 3 O at 1.80–2.16 Å; As has 4 O at 1.66–1.70 Å; P has 4 O at 1.52–1.56 Å.
Volume 13.45 Å³/atom. Energy +0.4 meV/atom.
By those neighbours, no two Ta share an anion; no two V share an anion; the Cu polyhedra share corners with one another and form isolated groups; no two As share an anion; no two P share an anion. All the bonds between cations and anions together form a three-dimensional network.

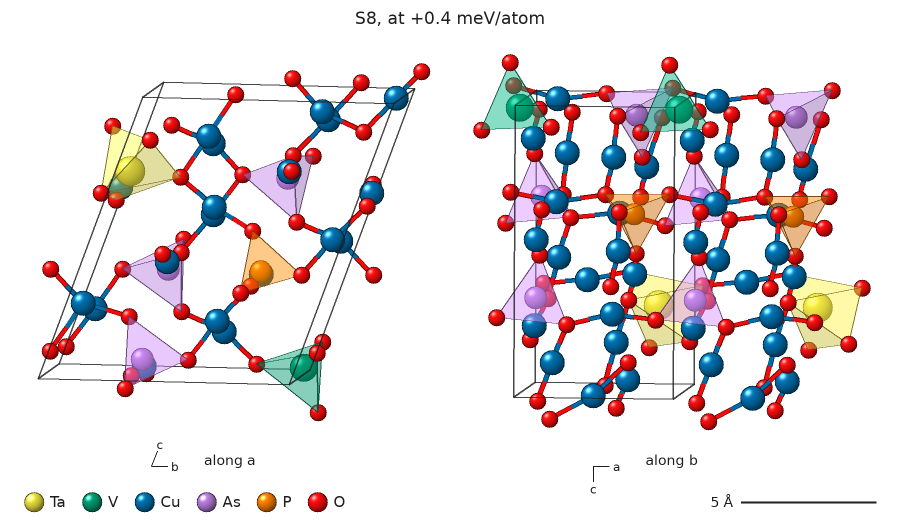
S8, at +0.4 meV/atom, seen along a (left) and along b (right), with its conventional cell outlined. Polyhedra are drawn round Ta, V, As and P.

S9, with 48 atoms in the cell that was calculated:
P1; a 8.199, b 8.311, c 9.755, α 92.1, β 91.9, γ 110.6
Ta 0.592 0.831 0.550
V 0.906 0.468 0.893
Cu 0.403 0.890 0.212
Cu 0.992 0.809 0.124
Cu 0.488 0.287 0.000
Cu 0.470 0.213 0.508
Cu 0.699 0.039 0.057
Cu 0.618 0.640 0.271
Cu 0.723 0.529 0.553
Cu 0.314 0.473 0.427
Cu 0.843 0.964 0.304
Cu 0.815 0.746 0.836
Cu 0.028 0.698 0.415
Cu 0.909 0.272 0.625
Cu 0.057 0.205 0.896
Cu 0.609 0.157 0.776
Cu 0.167 0.600 0.651
Cu 0.171 0.555 0.177
Cu 0.344 0.369 0.736
Cu 0.266 0.959 0.950
As 0.767 0.361 0.280
As 0.075 0.020 0.626
As 0.436 0.701 0.944
P 0.244 0.147 0.223
O 0.389 0.097 0.290
O 0.786 0.184 0.211
O 0.628 0.434 0.193
O 0.913 0.656 0.977
O 0.700 0.320 0.916
O 0.969 0.516 0.285
O 0.261 0.154 0.064
O 0.715 0.330 0.447
O 0.724 0.727 0.649
O 0.115 0.851 0.562
O 0.895 0.050 0.554
O 0.239 0.317 0.278
O 0.068 0.001 0.245
O 0.250 0.199 0.595
O 0.613 0.845 0.358
O 0.055 0.005 0.798
O 0.055 0.406 0.983
O 0.450 0.515 0.885
O 0.281 0.756 0.863
O 0.545 0.015 0.623
O 0.373 0.658 0.554
O 0.634 0.856 0.927
O 0.943 0.486 0.714
O 0.401 0.683 0.116
Ta has 4 O at 1.83–1.89 Å; V has 4 O at 1.71–1.78 Å; Cu has 2 to 4 O at 1.81–2.28 Å (uncounted ones from 2.35); As has 4 O at 1.65–1.72 Å; P has 4 O at 1.51–1.57 Å.
Volume 12.94 Å³/atom. Energy +0.4 meV/atom.
By those neighbours, no two Ta share an anion; no two V share an anion; the Cu polyhedra share corners with one another and form isolated groups; no two As share an anion; no two P share an anion. All the bonds between cations and anions together form a three-dimensional network.

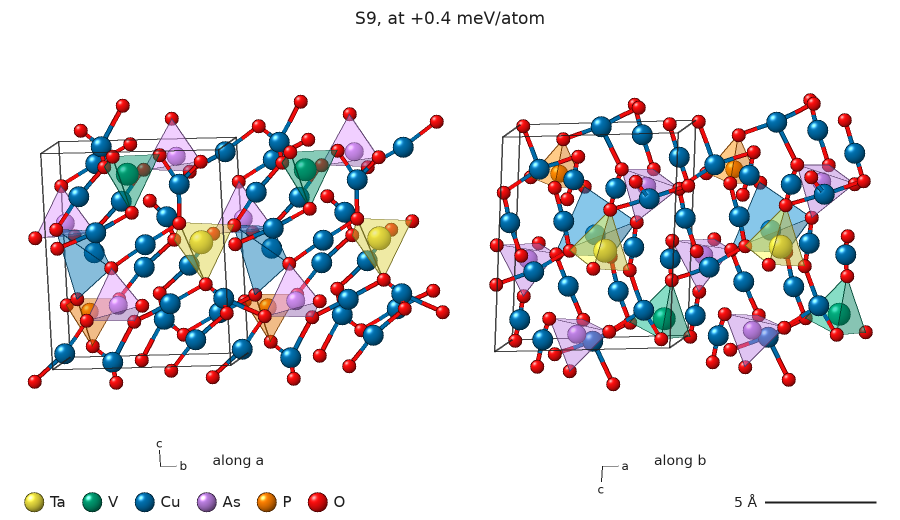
S9, at +0.4 meV/atom, seen along a (left) and along b (right), with its conventional cell outlined. Polyhedra are drawn round Ta, V, Cu, As and P where four to nine neighbours enclose it.

S10, with 48 atoms in the cell that was calculated:
P1; a 8.184, b 8.305, c 9.737, α 91.8, β 91.5, γ 109.6
Ta 0.531 0.100 0.117
V 0.634 0.229 0.718
Cu 0.121 0.598 0.778
Cu 0.184 0.050 0.897
Cu 0.741 0.510 0.005
Cu 0.783 0.497 0.487
Cu 0.973 0.300 0.929
Cu 0.379 0.394 0.719
Cu 0.455 0.269 0.454
Cu 0.529 0.689 0.567
Cu 0.043 0.174 0.669
Cu 0.116 0.176 0.165
Cu 0.296 0.964 0.605
Cu 0.702 0.056 0.395
Cu 0.796 0.933 0.109
Cu 0.880 0.370 0.243
Cu 0.382 0.820 0.356
Cu 0.443 0.824 0.824
Cu 0.637 0.634 0.257
Cu 0.059 0.747 0.044
As 0.862 0.770 0.772
As 0.973 0.898 0.388
As 0.308 0.567 0.053
P 0.198 0.431 0.450
O 0.920 0.617 0.692
O 0.824 0.217 0.782
O 0.579 0.382 0.808
O 0.332 0.124 0.046
O 0.709 0.311 0.104
O 0.470 0.033 0.739
O 0.851 0.740 0.945
O 0.663 0.270 0.541
O 0.250 0.290 0.376
O 0.155 0.877 0.449
O 0.909 0.043 0.473
O 0.676 0.786 0.716
O 0.024 0.959 0.754
O 0.811 0.706 0.393
O 0.183 0.400 0.608
O 0.996 0.940 0.217
O 0.599 0.943 0.015
O 0.487 0.537 0.111
O 0.264 0.733 0.129
O 0.030 0.444 0.395
O 0.347 0.604 0.437
O 0.134 0.388 0.075
O 0.495 0.050 0.304
O 0.322 0.590 0.879
Ta has 4 O at 1.82–1.89 Å; V has 4 O at 1.70–1.77 Å; Cu has 2 to 4 O at 1.81–2.32 Å (uncounted ones from 2.31); As has 4 O at 1.65–1.72 Å; P has 4 O at 1.51–1.57 Å.
Volume 12.97 Å³/atom. Energy +0.6 meV/atom.
By those neighbours, no two Ta share an anion; no two V share an anion; the Cu polyhedra share corners with one another and form isolated groups and chains; no two As share an anion; no two P share an anion. All the bonds between cations and anions together form a three-dimensional network.

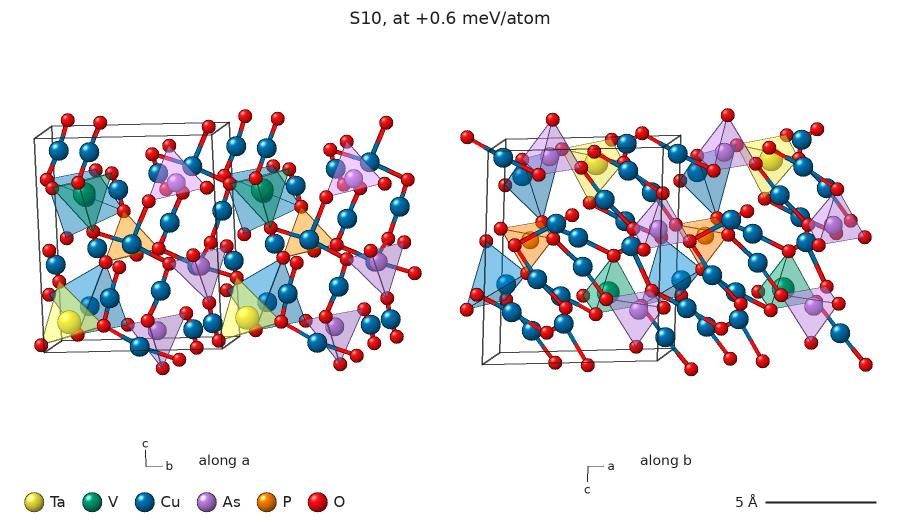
S10, at +0.6 meV/atom, seen along a (left) and along b (right), with its conventional cell outlined. Polyhedra are drawn round Ta, V, Cu, As and P where four to nine neighbours enclose it.

S11, with 48 atoms in the cell that was calculated:
P1; a 8.181, b 8.308, c 9.753, α 91.8, β 91.4, γ 109.8
Ta 0.196 0.438 0.448
V 0.970 0.907 0.381
Cu 0.126 0.600 0.787
Cu 0.212 0.023 0.908
Cu 0.718 0.497 0.004
Cu 0.775 0.505 0.493
Cu 0.972 0.302 0.931
Cu 0.379 0.396 0.723
Cu 0.463 0.268 0.441
Cu 0.545 0.714 0.569
Cu 0.059 0.161 0.685
Cu 0.130 0.161 0.153
Cu 0.309 0.967 0.590
Cu 0.728 0.084 0.377
Cu 0.796 0.944 0.112
Cu 0.848 0.383 0.230
Cu 0.408 0.853 0.334
Cu 0.454 0.839 0.832
Cu 0.637 0.639 0.270
Cu 0.046 0.728 0.057
As 0.867 0.766 0.780
As 0.643 0.231 0.719
As 0.312 0.566 0.057
P 0.537 0.106 0.110
O 0.923 0.612 0.697
O 0.824 0.208 0.781
O 0.586 0.384 0.801
O 0.364 0.111 0.055
O 0.679 0.283 0.094
O 0.478 0.042 0.730
O 0.845 0.729 0.952
O 0.663 0.268 0.547
O 0.270 0.285 0.346
O 0.156 0.889 0.445
O 0.932 0.076 0.463
O 0.688 0.795 0.723
O 0.038 0.951 0.770
O 0.798 0.719 0.414
O 0.170 0.393 0.637
O 0.997 0.933 0.202
O 0.592 0.968 0.037
O 0.497 0.549 0.115
O 0.249 0.711 0.144
O 0.996 0.458 0.378
O 0.369 0.651 0.433
O 0.150 0.374 0.064
O 0.525 0.078 0.268
O 0.333 0.607 0.887
Ta has 4 O at 1.82–1.89 Å; V has 4 O at 1.68–1.77 Å; Cu has 2 to 4 O at 1.81–2.31 Å (uncounted ones from 2.29); As has 4 O at 1.65–1.72 Å; P has 4 O at 1.51–1.57 Å.
Volume 12.98 Å³/atom. Energy +0.7 meV/atom.
By those neighbours, no two Ta share an anion; no two V share an anion; the Cu polyhedra share corners with one another and form isolated groups; no two As share an anion; no two P share an anion. All the bonds between cations and anions together form a three-dimensional network.

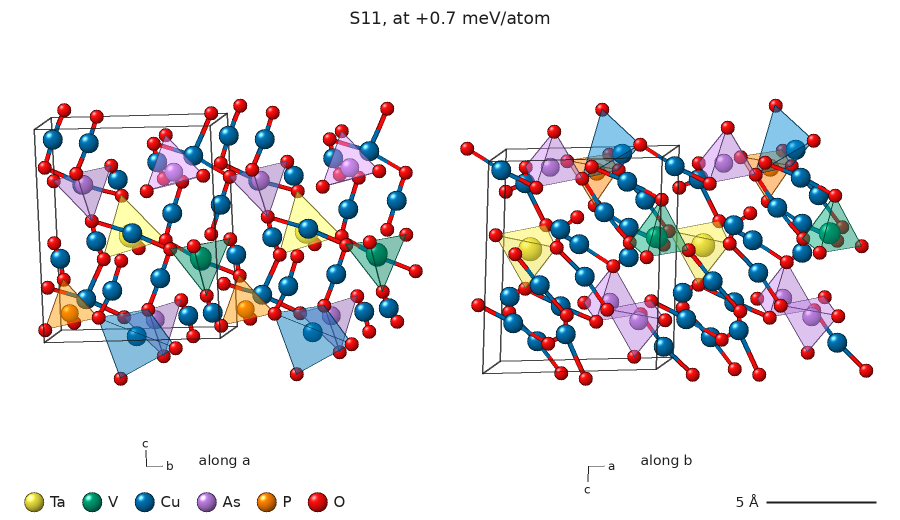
S11, at +0.7 meV/atom, seen along a (left) and along b (right), with its conventional cell outlined. Polyhedra are drawn round Ta, V, Cu, As and P where four to nine neighbours enclose it.

S12, with 48 atoms in the cell that was calculated:
C2; a 10.184, b 14.353, c 9.453, α 90.0, β 118.9, γ 90.0
Ta 2a 0.500 0.304 0.000
V 2a 0.500 0.640 0.000
Cu 4c 0.753 0.991 0.355
Cu 4c 0.243 0.173 0.862
Cu 4c 0.249 0.013 0.143
Cu 4c 0.748 0.830 0.639
Cu 4c 0.493 0.163 0.252
Cu 4c 0.006 0.997 0.753
Cu 4c 0.249 0.163 0.352
Cu 4c 0.245 0.845 0.848
Cu 4c 0.498 0.834 0.246
As 2b 0.500 0.029 0.500
As 2a 0.500 0.973 0.000
As 2b 0.500 0.695 0.500
P 2b 0.500 0.365 0.500
O 4c 0.389 0.902 0.044
O 4c 0.113 0.070 0.947
O 4c 0.611 0.101 0.456
O 4c 0.902 0.930 0.545
O 4c 0.395 0.962 0.342
O 4c 0.606 0.042 0.157
O 4c 0.622 0.231 0.943
O 4c 0.607 0.766 0.450
O 4c 0.390 0.627 0.345
O 4c 0.609 0.713 0.155
O 4c 0.400 0.304 0.357
O 4c 0.613 0.384 0.166
Ta has 4 O at 1.84–1.89 Å; V has 4 O at 1.70–1.78 Å; Cu has 2 O at 1.86–1.98 Å; As has 4 O at 1.67–1.71 Å; P has 4 O at 1.52–1.57 Å.
Volume 12.61 Å³/atom. Energy +0.7 meV/atom.
By those neighbours, no two Ta share an anion; no two V share an anion; the Cu polyhedra share corners with one another and form isolated groups; no two As share an anion; no two P share an anion. All the bonds between cations and anions together form a three-dimensional network.

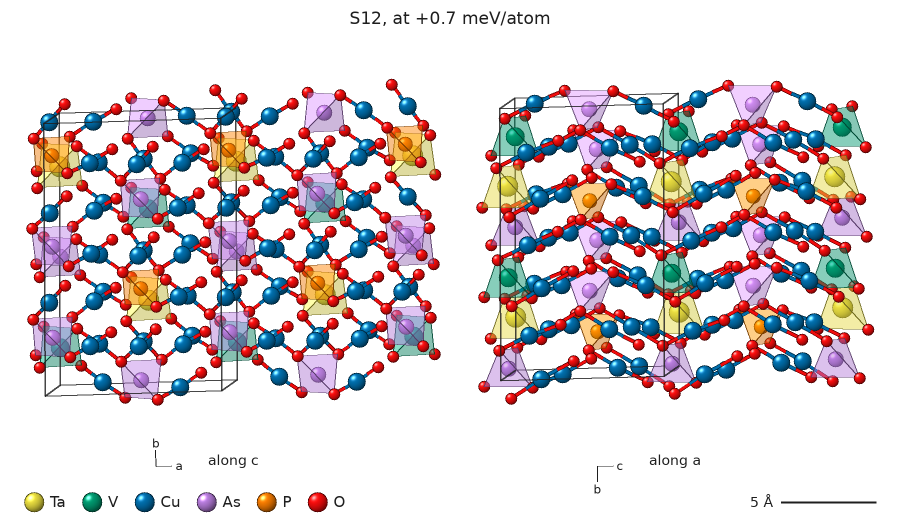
S12, at +0.7 meV/atom, seen along c (left) and along a (right), with its conventional cell outlined. Polyhedra are drawn round Ta, V, As and P.

S13, with 48 atoms in the cell that was calculated:
C2; a 10.197, b 14.344, c 9.455, α 90.0, β 118.9, γ 90.0
Ta 2a 0.500 0.301 0.000
V 2a 0.500 0.640 0.000
Cu 4c 0.751 0.993 0.354
Cu 4c 0.237 0.174 0.855
Cu 4c 0.249 0.012 0.144
Cu 4c 0.745 0.826 0.641
Cu 4c 0.490 0.162 0.250
Cu 4c 0.001 0.999 0.755
Cu 4c 0.246 0.160 0.353
Cu 4c 0.250 0.843 0.856
Cu 4c 0.498 0.830 0.250
As 2b 0.500 0.028 0.500
As 2a 0.500 0.973 0.000
As 2b 0.500 0.363 0.500
P 2b 0.500 0.697 0.500
O 4c 0.393 0.902 0.050
O 4c 0.115 0.070 0.949
O 4c 0.610 0.099 0.455
O 4c 0.893 0.934 0.548
O 4c 0.394 0.960 0.342
O 4c 0.609 0.043 0.155
O 4c 0.624 0.227 0.947
O 4c 0.598 0.762 0.455
O 4c 0.400 0.636 0.357
O 4c 0.605 0.712 0.157
O 4c 0.392 0.294 0.345
O 4c 0.612 0.381 0.166
Ta has 4 O at 1.84–1.89 Å; V has 4 O at 1.70–1.78 Å; Cu has 2 O at 1.86–1.96 Å; As has 4 O at 1.67–1.71 Å; P has 4 O at 1.52–1.57 Å.
Volume 12.61 Å³/atom. Energy +0.9 meV/atom.
By those neighbours, no two Ta share an anion; no two V share an anion; the Cu polyhedra share corners with one another and form isolated groups; no two As share an anion; no two P share an anion. All the bonds between cations and anions together form a three-dimensional network.

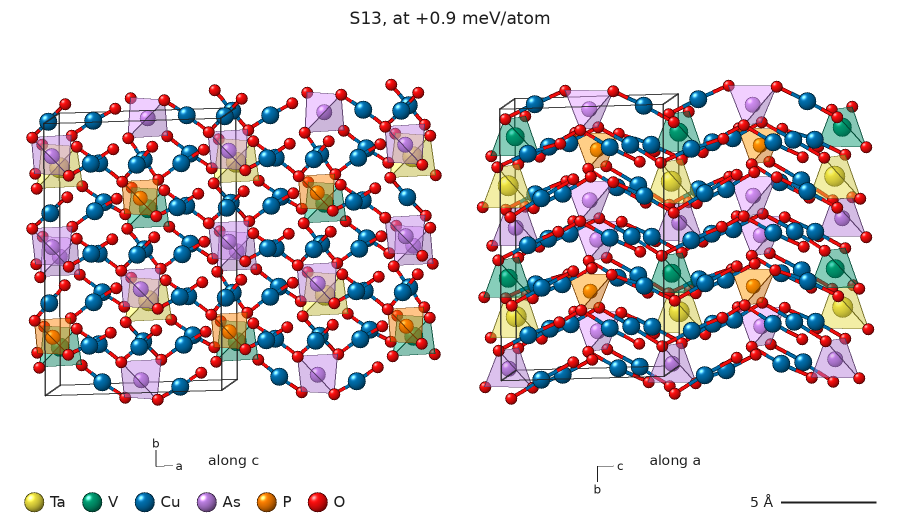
S13, at +0.9 meV/atom, seen along c (left) and along a (right), with its conventional cell outlined. Polyhedra are drawn round Ta, V, As and P.

S14, with 48 atoms in the cell that was calculated:
P1; a 8.201, b 8.282, c 9.762, α 91.9, β 91.6, γ 109.8
Ta 0.194 0.437 0.454
V 0.967 0.908 0.380
Cu 0.119 0.598 0.788
Cu 0.200 0.025 0.897
Cu 0.722 0.509 0.998
Cu 0.773 0.511 0.498
Cu 0.968 0.302 0.933
Cu 0.371 0.383 0.728
Cu 0.461 0.271 0.443
Cu 0.547 0.706 0.576
Cu 0.050 0.152 0.685
Cu 0.122 0.165 0.154
Cu 0.308 0.965 0.588
Cu 0.728 0.088 0.378
Cu 0.795 0.941 0.108
Cu 0.852 0.389 0.235
Cu 0.408 0.850 0.340
Cu 0.451 0.828 0.825
Cu 0.634 0.640 0.268
Cu 0.049 0.738 0.053
As 0.642 0.226 0.719
As 0.532 0.108 0.104
As 0.308 0.568 0.058
P 0.868 0.764 0.781
O 0.916 0.622 0.707
O 0.826 0.209 0.780
O 0.577 0.370 0.806
O 0.348 0.126 0.045
O 0.696 0.297 0.089
O 0.484 0.031 0.722
O 0.852 0.735 0.938
O 0.661 0.271 0.549
O 0.267 0.288 0.348
O 0.150 0.890 0.446
O 0.931 0.080 0.462
O 0.699 0.778 0.726
O 0.018 0.937 0.767
O 0.794 0.720 0.412
O 0.166 0.387 0.641
O 0.995 0.934 0.201
O 0.590 0.954 0.025
O 0.493 0.547 0.114
O 0.254 0.723 0.140
O 0.995 0.463 0.385
O 0.368 0.652 0.443
O 0.141 0.381 0.072
O 0.519 0.078 0.277
O 0.327 0.600 0.886
Ta has 4 O at 1.82–1.89 Å; V has 4 O at 1.68–1.78 Å; Cu has 2 to 4 O at 1.81–2.28 Å (uncounted ones from 2.29); As has 4 O at 1.65–1.71 Å; P has 4 O at 1.51–1.57 Å.
Volume 12.98 Å³/atom. Energy +0.9 meV/atom.
By those neighbours, no two Ta share an anion; no two V share an anion; the Cu polyhedra share corners with one another and form isolated groups; no two As share an anion; no two P share an anion. All the bonds between cations and anions together form a three-dimensional network.

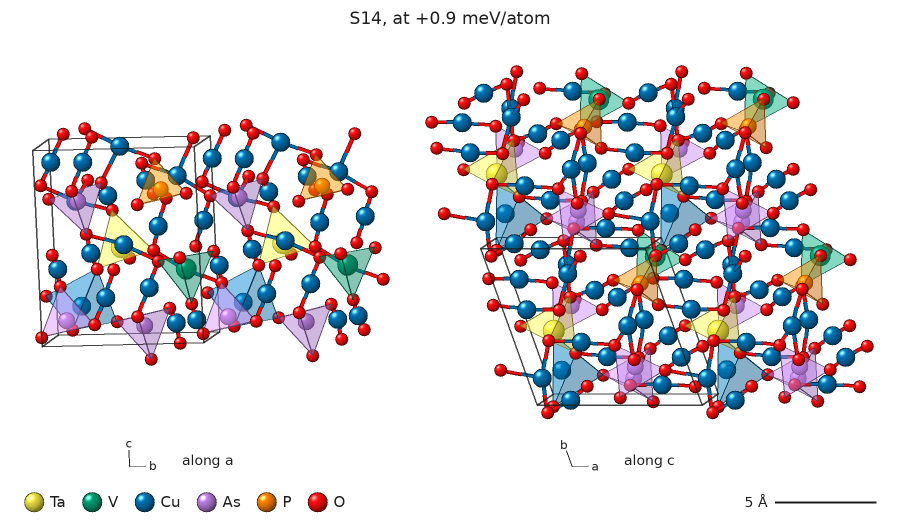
S14, at +0.9 meV/atom, seen along a (left) and along c (right), with its conventional cell outlined. Polyhedra are drawn round Ta, V, Cu, As and P where four to nine neighbours enclose it.

S15, with 48 atoms in the cell that was calculated:
P1; a 8.151, b 8.315, c 9.770, α 91.7, β 91.5, γ 109.9
Ta 0.641 0.241 0.717
V 0.301 0.563 0.052
Cu 0.112 0.593 0.783
Cu 0.205 0.027 0.911
Cu 0.704 0.497 0.013
Cu 0.786 0.501 0.478
Cu 0.985 0.288 0.940
Cu 0.375 0.411 0.720
Cu 0.463 0.272 0.436
Cu 0.535 0.707 0.574
Cu 0.057 0.162 0.673
Cu 0.114 0.153 0.161
Cu 0.297 0.963 0.599
Cu 0.715 0.070 0.375
Cu 0.785 0.937 0.114
Cu 0.867 0.367 0.228
Cu 0.389 0.833 0.330
Cu 0.430 0.825 0.826
Cu 0.638 0.638 0.266
Cu 0.039 0.724 0.055
As 0.860 0.768 0.782
As 0.199 0.438 0.440
As 0.974 0.901 0.388
P 0.531 0.104 0.112
O 0.906 0.607 0.701
O 0.842 0.223 0.788
O 0.573 0.401 0.814
O 0.360 0.115 0.057
O 0.676 0.283 0.105
O 0.463 0.033 0.740
O 0.839 0.732 0.954
O 0.669 0.271 0.526
O 0.258 0.287 0.357
O 0.159 0.879 0.443
O 0.921 0.059 0.464
O 0.683 0.803 0.723
O 0.034 0.951 0.769
O 0.803 0.719 0.410
O 0.173 0.397 0.610
O 0.987 0.923 0.214
O 0.586 0.970 0.034
O 0.496 0.563 0.114
O 0.241 0.712 0.140
O 0.019 0.464 0.376
O 0.367 0.628 0.432
O 0.146 0.364 0.081
O 0.512 0.063 0.268
O 0.320 0.595 0.873
Ta has 4 O at 1.82–1.90 Å; V has 4 O at 1.69–1.78 Å; Cu has 2 to 4 O at 1.81–2.33 Å (uncounted ones from 2.27); As has 4 O at 1.66–1.71 Å; P has 4 O at 1.51–1.57 Å.
Volume 12.96 Å³/atom. Energy +1.0 meV/atom.
By those neighbours, no two Ta share an anion; no two V share an anion; the Cu polyhedra share corners with one another and form chains; no two As share an anion; no two P share an anion. All the bonds between cations and anions together form a three-dimensional network.

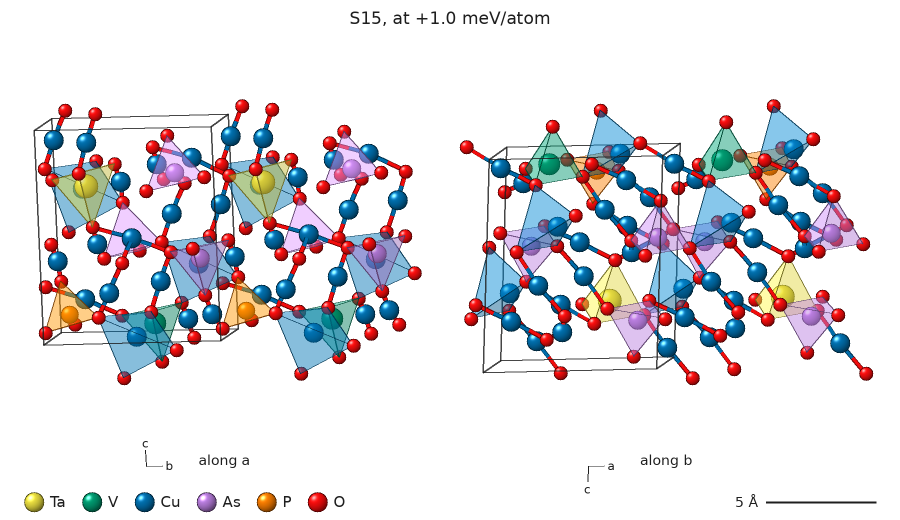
S15, at +1.0 meV/atom, seen along a (left) and along b (right), with its conventional cell outlined. Polyhedra are drawn round Ta, V, Cu, As and P where four to nine neighbours enclose it.

S16, with 48 atoms in the cell that was calculated:
P1; a 6.271, b 10.042, c 11.541, α 67.7, β 83.1, γ 74.0
Ta 0.769 0.045 0.734
V 0.023 0.968 0.011
Cu 0.104 0.935 0.467
Cu 0.313 0.005 0.650
Cu 0.698 0.064 0.251
Cu 0.222 0.674 0.340
Cu 0.633 0.948 0.497
Cu 0.561 0.316 0.397
Cu 0.202 0.713 0.891
Cu 0.694 0.703 0.944
Cu 0.084 0.602 0.129
Cu 0.573 0.595 0.183
Cu 0.192 0.387 0.557
Cu 0.493 0.964 0.997
Cu 0.018 0.284 0.798
Cu 0.544 0.296 0.847
Cu 0.663 0.422 0.607
Cu 0.558 0.665 0.725
Cu 0.191 0.067 0.211
Cu 0.192 0.346 0.014
As 0.707 0.705 0.380
As 0.073 0.632 0.679
As 0.075 0.295 0.346
P 0.688 0.364 0.054
O 0.222 0.013 0.075
O 0.788 0.985 0.091
O 0.100 0.734 0.528
O 0.159 0.116 0.354
O 0.705 0.262 0.191
O 0.631 0.887 0.363
O 0.598 0.022 0.622
O 0.034 0.985 0.660
O 0.273 0.634 0.765
O 0.834 0.686 0.749
O 0.090 0.400 0.195
O 0.132 0.783 0.021
O 0.705 0.902 0.885
O 0.615 0.527 0.051
O 0.515 0.685 0.302
O 0.948 0.654 0.312
O 0.266 0.310 0.431
O 0.837 0.330 0.423
O 0.970 0.090 0.854
O 0.127 0.452 0.692
O 0.690 0.614 0.534
O 0.604 0.244 0.707
O 0.502 0.343 0.990
O 0.903 0.342 0.979
Ta has 5 O at 1.83–2.22 Å, not counting any longer bonds; V has 4 O at 1.65–1.77 Å; Cu has 2 or 3 O at 1.80–2.22 Å; As has 4 O at 1.66–1.70 Å; P has 4 O at 1.52–1.56 Å.
Volume 13.47 Å³/atom. Energy +1.1 meV/atom.
By those neighbours, no two Ta share an anion; no two V share an anion; the Cu polyhedra share corners with one another and form isolated groups; no two As share an anion; no two P share an anion. All the bonds between cations and anions together form a three-dimensional network.

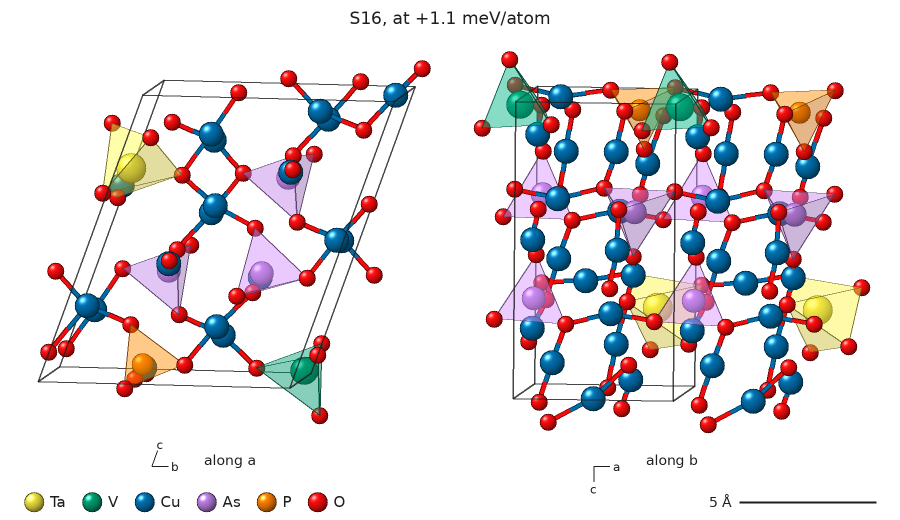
S16, at +1.1 meV/atom, seen along a (left) and along b (right), with its conventional cell outlined. Polyhedra are drawn round Ta, V, As and P.

S17, with 48 atoms in the cell that was calculated:
P1; a 8.167, b 8.309, c 9.771, α 91.8, β 91.5, γ 109.9
Ta 0.639 0.233 0.714
V 0.202 0.441 0.446
Cu 0.110 0.581 0.783
Cu 0.205 0.025 0.906
Cu 0.712 0.497 0.008
Cu 0.790 0.503 0.474
Cu 0.983 0.284 0.934
Cu 0.371 0.399 0.721
Cu 0.463 0.278 0.434
Cu 0.536 0.707 0.569
Cu 0.057 0.159 0.676
Cu 0.129 0.161 0.161
Cu 0.296 0.961 0.593
Cu 0.718 0.077 0.373
Cu 0.787 0.943 0.112
Cu 0.863 0.374 0.228
Cu 0.400 0.843 0.332
Cu 0.427 0.821 0.828
Cu 0.632 0.641 0.267
Cu 0.041 0.727 0.053
As 0.860 0.762 0.779
As 0.974 0.905 0.383
As 0.304 0.563 0.059
P 0.532 0.108 0.109
O 0.905 0.599 0.699
O 0.837 0.211 0.785
O 0.571 0.392 0.812
O 0.361 0.117 0.053
O 0.677 0.285 0.100
O 0.462 0.023 0.734
O 0.840 0.731 0.951
O 0.667 0.273 0.525
O 0.261 0.292 0.354
O 0.159 0.883 0.436
O 0.922 0.062 0.463
O 0.682 0.794 0.721
O 0.036 0.944 0.764
O 0.805 0.721 0.405
O 0.169 0.391 0.621
O 0.987 0.930 0.210
O 0.587 0.972 0.033
O 0.492 0.549 0.115
O 0.245 0.715 0.139
O 0.016 0.454 0.376
O 0.366 0.641 0.431
O 0.142 0.373 0.078
O 0.514 0.071 0.266
O 0.318 0.592 0.887
Ta has 4 O at 1.82–1.90 Å; V has 4 O at 1.69–1.78 Å; Cu has 2 to 4 O at 1.81–2.32 Å (uncounted ones from 2.31); As has 4 O at 1.66–1.71 Å; P has 4 O at 1.52–1.57 Å.
Volume 12.97 Å³/atom. Energy +1.1 meV/atom.
By those neighbours, no two Ta share an anion; no two V share an anion; the Cu polyhedra share corners with one another and form isolated groups and chains; no two As share an anion; no two P share an anion. All the bonds between cations and anions together form a three-dimensional network.

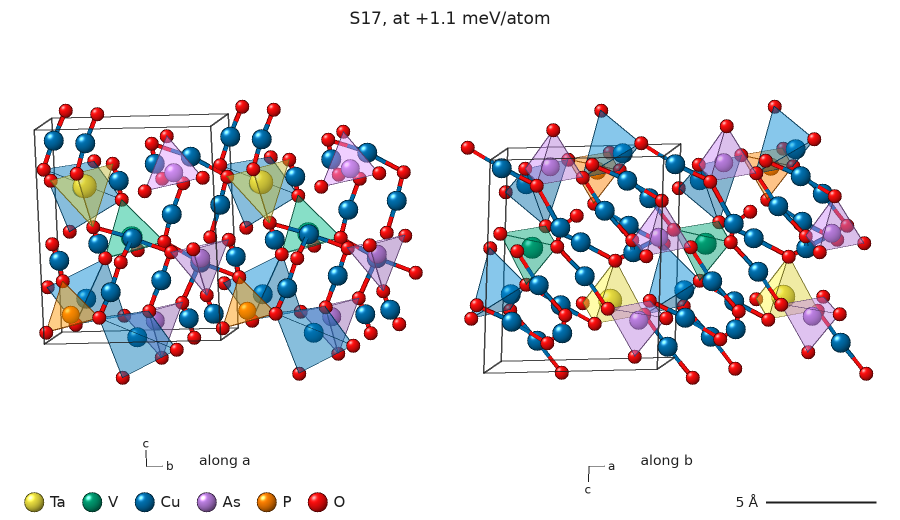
S17, at +1.1 meV/atom, seen along a (left) and along b (right), with its conventional cell outlined. Polyhedra are drawn round Ta, V, Cu, As and P where four to nine neighbours enclose it.

S18, with 48 atoms in the cell that was calculated:
P1; a 7.152, b 9.853, c 10.123, α 75.3, β 84.6, γ 70.7
Ta 0.426 0.241 0.910
V 0.649 0.626 0.652
Cu 0.221 0.607 0.108
Cu 0.484 0.921 0.139
Cu 0.329 0.771 0.354
Cu 0.074 0.142 0.185
Cu 0.387 0.760 0.891
Cu 0.688 0.389 0.042
Cu 0.921 0.279 0.781
Cu 0.155 0.613 0.779
Cu 0.004 0.473 0.998
Cu 0.724 0.825 0.857
Cu 0.063 0.417 0.555
Cu 0.326 0.057 0.687
Cu 0.545 0.944 0.436
Cu 0.849 0.254 0.446
Cu 0.671 0.108 0.652
Cu 0.408 0.479 0.515
Cu 0.728 0.085 0.225
Cu 0.970 0.733 0.385
As 0.982 0.967 0.980
As 0.743 0.577 0.251
As 0.317 0.296 0.308
P 0.076 0.913 0.575
O 0.680 0.746 0.505
O 0.619 0.705 0.793
O 0.166 0.803 0.004
O 0.368 0.119 0.067
O 0.763 0.953 0.953
O 0.100 0.840 0.452
O 0.264 0.951 0.579
O 0.530 0.723 0.226
O 0.375 0.408 0.169
O 0.289 0.364 0.448
O 0.861 0.471 0.676
O 0.030 0.814 0.706
O 0.448 0.575 0.640
O 0.773 0.523 0.103
O 0.941 0.625 0.264
O 0.215 0.418 0.881
O 0.065 0.081 0.856
O 0.963 0.014 0.132
O 0.517 0.142 0.342
O 0.694 0.453 0.385
O 0.108 0.260 0.296
O 0.444 0.169 0.753
O 0.654 0.279 0.929
O 0.894 0.055 0.543
Ta has 4 O at 1.83–1.87 Å; V has 4 O at 1.69–1.76 Å; Cu has 2 O at 1.83–1.90 Å; As has 4 O at 1.67–1.70 Å; P has 4 O at 1.52–1.55 Å.
Volume 13.57 Å³/atom. Energy +1.3 meV/atom.

S19, with 48 atoms in the cell that was calculated:
C2; a 10.178, b 14.362, c 9.456, α 90.0, β 118.9, γ 90.0
Ta 2b 0.500 0.029 0.500
V 2b 0.500 0.362 0.500
Cu 4c 0.246 0.822 0.358
Cu 4c 0.751 0.003 0.862
Cu 4c 0.750 0.174 0.147
Cu 4c 0.254 0.987 0.650
Cu 4c 0.006 0.000 0.256
Cu 4c 0.491 0.171 0.750
Cu 4c 0.750 0.841 0.148
Cu 4c 0.755 0.159 0.641
Cu 4c 0.501 0.835 0.751
As 2b 0.500 0.691 0.500
As 2a 0.500 0.637 0.000
As 2a 0.500 0.305 0.000
P 2a 0.500 0.967 0.000
O 4c 0.894 0.067 0.052
O 4c 0.601 0.902 0.959
O 4c 0.117 0.932 0.453
O 4c 0.622 0.103 0.444
O 4c 0.599 0.028 0.144
O 4c 0.611 0.949 0.667
O 4c 0.390 0.234 0.046
O 4c 0.393 0.762 0.551
O 4c 0.391 0.622 0.345
O 4c 0.610 0.706 0.154
O 4c 0.395 0.290 0.343
O 4c 0.605 0.373 0.157
Ta has 4 O at 1.83–1.89 Å; V has 4 O at 1.70–1.78 Å; Cu has 2 or 3 O at 1.87–2.33 Å (uncounted ones from 2.42); As has 4 O at 1.66–1.71 Å; P has 4 O at 1.52–1.57 Å.
Volume 12.61 Å³/atom. Energy +1.3 meV/atom.

S20, with 48 atoms in the cell that was calculated:
C2; a 10.202, b 14.290, c 9.458, α 90.0, β 118.9, γ 90.0
Ta 2a 0.500 0.031 0.000
V 2b 0.500 0.305 0.500
Cu 4c 0.744 0.990 0.848
Cu 4c 0.251 0.177 0.354
Cu 4c 0.250 0.006 0.641
Cu 4c 0.756 0.824 0.148
Cu 4c 0.506 0.172 0.745
Cu 4c 0.998 0.000 0.249
Cu 4c 0.245 0.161 0.860
Cu 4c 0.250 0.844 0.357
Cu 4c 0.505 0.838 0.750
As 2a 0.500 0.694 0.000
As 2b 0.500 0.640 0.500
As 2a 0.500 0.362 0.000
P 2b 0.500 0.971 0.500
O 4c 0.401 0.906 0.544
O 4c 0.108 0.069 0.451
O 4c 0.621 0.105 0.943
O 4c 0.889 0.933 0.044
O 4c 0.388 0.950 0.834
O 4c 0.599 0.033 0.643
O 4c 0.617 0.235 0.452
O 4c 0.609 0.765 0.953
O 4c 0.392 0.625 0.844
O 4c 0.608 0.709 0.656
O 4c 0.394 0.293 0.843
O 4c 0.601 0.378 0.658
Ta has 4 O at 1.84–1.89 Å; V has 4 O at 1.70–1.77 Å; Cu has 2 or 3 O at 1.86–2.35 Å (uncounted ones from 2.37); As has 4 O at 1.67–1.71 Å; P has 4 O at 1.52–1.57 Å.
Volume 12.57 Å³/atom. Energy +1.3 meV/atom.

S21, with 48 atoms in the cell that was calculated:
P1; a 7.158, b 9.809, c 10.142, α 75.0, β 84.2, γ 71.2
Ta 0.677 0.736 0.659
V 0.571 0.800 0.061
Cu 0.729 0.415 0.887
Cu 0.462 0.111 0.853
Cu 0.974 0.332 0.598
Cu 0.259 0.962 0.757
Cu 0.313 0.938 0.307
Cu 0.225 0.240 0.129
Cu 0.115 0.754 0.195
Cu 0.814 0.445 0.196
Cu 0.321 0.648 0.930
Cu 0.584 0.268 0.108
Cu 0.627 0.263 0.634
Cu 0.582 0.555 0.438
Cu 0.399 0.109 0.535
Cu 0.164 0.789 0.535
Cu 0.663 0.974 0.280
Cu 0.925 0.612 0.398
Cu 0.982 0.580 0.979
Cu 0.932 0.888 0.799
As 0.998 0.079 0.003
As 0.900 0.127 0.407
As 0.225 0.474 0.725
P 0.328 0.409 0.329
O 0.267 0.308 0.456
O 0.355 0.340 0.205
O 0.187 0.144 0.001
O 0.621 0.917 0.917
O 0.779 0.217 0.978
O 0.868 0.202 0.544
O 0.117 0.988 0.437
O 0.004 0.462 0.697
O 0.612 0.613 0.814
O 0.696 0.675 0.496
O 0.521 0.436 0.344
O 0.933 0.241 0.259
O 0.156 0.556 0.297
O 0.211 0.516 0.878
O 0.404 0.308 0.745
O 0.364 0.759 0.041
O 0.967 0.956 0.145
O 0.029 0.016 0.860
O 0.900 0.779 0.684
O 0.309 0.590 0.600
O 0.466 0.911 0.636
O 0.532 0.882 0.199
O 0.775 0.639 0.096
O 0.712 0.061 0.411
Ta has 4 O at 1.83–1.88 Å; V has 4 O at 1.70–1.75 Å; Cu has 2 or 3 O at 1.83–2.25 Å (uncounted ones from 2.26); As has 4 O at 1.67–1.70 Å; P has 4 O at 1.52–1.55 Å.
Volume 13.56 Å³/atom. Energy +1.3 meV/atom.

S52, with 48 atoms in the cell that was calculated:
P1; a 7.203, b 9.825, c 10.114, α 75.4, β 84.2, γ 70.8
Ta 0.342 0.409 0.333
V 0.566 0.794 0.070
Cu 0.758 0.435 0.859
Cu 0.473 0.113 0.854
Cu 0.000 0.302 0.606
Cu 0.259 0.933 0.762
Cu 0.303 0.925 0.311
Cu 0.248 0.225 0.108
Cu 0.064 0.775 0.202
Cu 0.834 0.444 0.196
Cu 0.326 0.647 0.932
Cu 0.584 0.284 0.068
Cu 0.649 0.256 0.642
Cu 0.599 0.561 0.465
Cu 0.417 0.082 0.555
Cu 0.132 0.773 0.527
Cu 0.637 0.992 0.276
Cu 0.916 0.636 0.425
Cu 0.978 0.585 0.972
Cu 0.890 0.894 0.792
As 0.994 0.079 0.989
As 0.897 0.133 0.397
As 0.235 0.461 0.728
P 0.660 0.744 0.667
O 0.290 0.281 0.488
O 0.362 0.339 0.175
O 0.201 0.117 0.995
O 0.605 0.916 0.927
O 0.798 0.235 0.951
O 0.880 0.184 0.547
O 0.080 0.968 0.422
O 0.035 0.412 0.724
O 0.615 0.634 0.790
O 0.691 0.685 0.535
O 0.566 0.453 0.349
O 0.977 0.245 0.268
O 0.125 0.582 0.306
O 0.204 0.537 0.864
O 0.441 0.313 0.762
O 0.364 0.749 0.053
O 0.932 0.974 0.132
O 0.023 0.002 0.854
O 0.841 0.786 0.680
O 0.282 0.573 0.584
O 0.472 0.882 0.644
O 0.535 0.869 0.215
O 0.774 0.637 0.093
O 0.678 0.118 0.374
Ta has 4 O at 1.83–1.87 Å; V has 4 O at 1.69–1.76 Å; Cu has 2 O at 1.83–1.89 Å; As has 4 O at 1.67–1.69 Å; P has 4 O at 1.52–1.55 Å.
Volume 13.62 Å³/atom. Energy +2.1 meV/atom.
By those neighbours, no two Ta share an anion; no two V share an anion; the Cu polyhedra share corners with one another and form isolated groups; no two As share an anion; no two P share an anion. All the bonds between cations and anions together form a three-dimensional network.

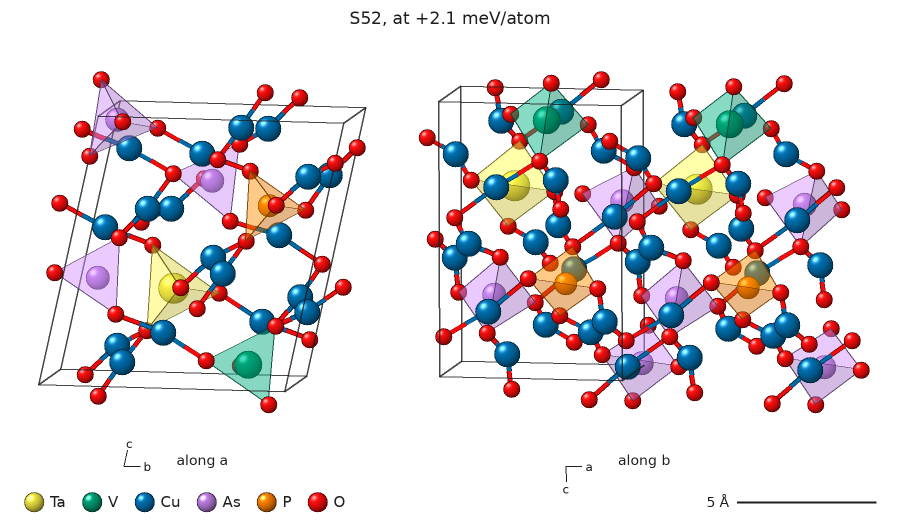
S52, at +2.1 meV/atom, seen along a (left) and along b (right), with its conventional cell outlined. Polyhedra are drawn round Ta, V, As and P.

S69, with 48 atoms in the cell that was calculated:
P1; a 7.619, b 8.147, c 11.236, α 75.8, β 75.8, γ 79.3
Ta 0.678 0.756 0.639
V 0.580 0.795 0.059
Cu 0.741 0.410 0.869
Cu 0.421 0.097 0.918
Cu 0.993 0.283 0.614
Cu 0.266 0.944 0.777
Cu 0.312 0.938 0.293
Cu 0.221 0.252 0.123
Cu 0.122 0.751 0.181
Cu 0.815 0.440 0.193
Cu 0.348 0.618 0.934
Cu 0.591 0.253 0.110
Cu 0.628 0.253 0.630
Cu 0.591 0.555 0.427
Cu 0.383 0.100 0.537
Cu 0.170 0.777 0.534
Cu 0.666 0.934 0.296
Cu 0.953 0.582 0.412
Cu 0.976 0.589 0.955
Cu 0.917 0.915 0.783
As 0.990 0.076 0.007
As 0.907 0.102 0.407
As 0.247 0.446 0.728
P 0.334 0.406 0.323
O 0.267 0.289 0.448
O 0.370 0.308 0.215
O 0.166 0.184 0.990
O 0.635 0.939 0.922
O 0.801 0.216 0.991
O 0.852 0.216 0.522
O 0.108 0.979 0.417
O 0.054 0.371 0.735
O 0.618 0.600 0.784
O 0.731 0.623 0.515
O 0.509 0.475 0.313
O 0.938 0.234 0.267
O 0.175 0.550 0.303
O 0.199 0.550 0.848
O 0.420 0.286 0.752
O 0.394 0.708 0.058
O 0.946 0.939 0.144
O 0.045 0.968 0.890
O 0.882 0.830 0.654
O 0.322 0.582 0.594
O 0.468 0.920 0.652
O 0.533 0.895 0.188
O 0.767 0.635 0.070
O 0.741 0.978 0.432
Ta has 4 O at 1.83–1.89 Å; V has 4 O at 1.70–1.77 Å; Cu has 2 or 3 O at 1.82–2.21 Å (uncounted ones from 2.30); As has 4 O at 1.66–1.70 Å; P has 4 O at 1.52–1.55 Å.
Volume 13.54 Å³/atom. Energy +2.4 meV/atom.
By those neighbours, no two Ta share an anion; no two V share an anion; the Cu polyhedra share corners with one another and form isolated groups; no two As share an anion; no two P share an anion. All the bonds between cations and anions together form a three-dimensional network.

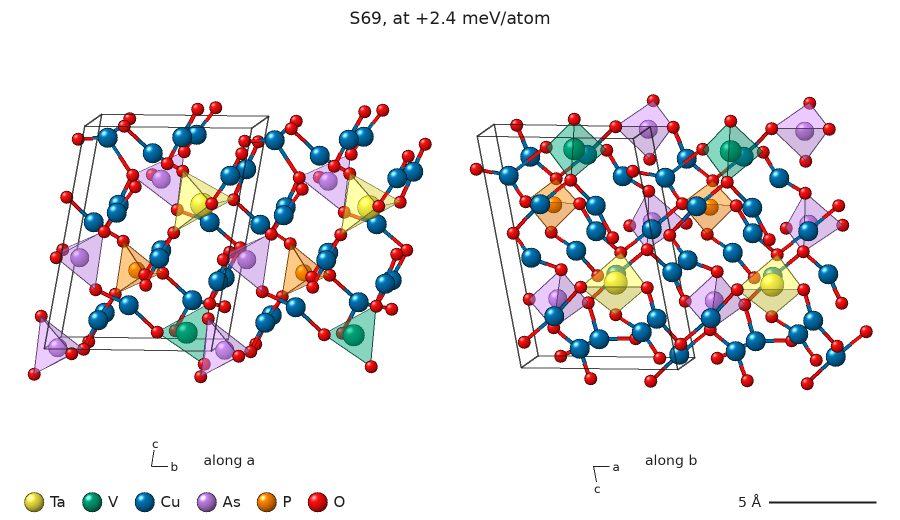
S69, at +2.4 meV/atom, seen along a (left) and along b (right), with its conventional cell outlined. Polyhedra are drawn round Ta, V, As and P.

S132, with 48 atoms in the cell that was calculated:
P1; a 6.044, b 9.253, c 12.928, α 108.0, β 98.7, γ 102.6
Ta 0.234 0.736 0.475
V 0.519 0.517 0.036
Cu 0.819 0.214 0.959
Cu 0.962 0.832 0.205
Cu 0.245 0.374 0.206
Cu 0.470 0.106 0.647
Cu 0.025 0.022 0.046
Cu 0.388 0.886 0.776
Cu 0.515 0.881 0.292
Cu 0.621 0.500 0.536
Cu 0.918 0.040 0.539
Cu 0.142 0.743 0.958
Cu 0.686 0.688 0.375
Cu 0.061 0.560 0.120
Cu 0.177 0.536 0.645
Cu 0.276 0.163 0.863
Cu 0.588 0.694 0.861
Cu 0.775 0.410 0.291
Cu 0.370 0.368 0.739
Cu 0.723 0.224 0.448
As 0.850 0.849 0.698
As 0.563 0.060 0.123
As 0.186 0.186 0.372
P 0.900 0.399 0.801
O 0.663 0.959 0.197
O 0.433 0.616 0.954
O 0.746 0.076 0.038
O 0.453 0.284 0.459
O 0.670 0.834 0.785
O 0.521 0.335 0.955
O 0.296 0.959 0.037
O 0.220 0.932 0.561
O 0.337 0.626 0.559
O 0.091 0.289 0.298
O 0.429 0.762 0.380
O 0.115 0.948 0.788
O 0.329 0.499 0.124
O 0.207 0.008 0.299
O 0.946 0.617 0.377
O 0.898 0.565 0.869
O 0.972 0.304 0.870
O 0.746 0.950 0.625
O 0.072 0.403 0.722
O 0.796 0.624 0.122
O 0.005 0.175 0.459
O 0.880 0.677 0.619
O 0.652 0.317 0.723
O 0.533 0.235 0.198
Ta has 4 O at 1.84–1.86 Å; V has 4 O at 1.70–1.75 Å; Cu has 2 O at 1.83–1.89 Å; As has 4 O at 1.67–1.70 Å; P has 4 O at 1.52–1.55 Å.
Volume 13.59 Å³/atom. Energy +3.5 meV/atom.
By those neighbours, no two Ta share an anion; no two V share an anion; the Cu polyhedra share corners with one another and form isolated groups; no two As share an anion; no two P share an anion. All the bonds between cations and anions together form a three-dimensional network.

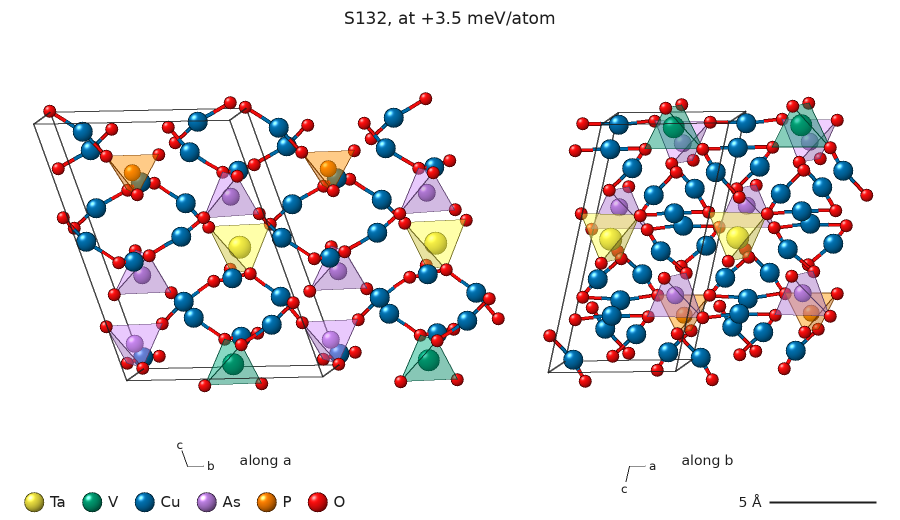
S132, at +3.5 meV/atom, seen along a (left) and along b (right), with its conventional cell outlined. Polyhedra are drawn round Ta, V, As and P.

The lowest state's formation energy from the elements is -1.140 eV per atom. It lies at +66.5 meV/atom against the lowest mixture of the competing phases that were tried. At 0 K in this potential, TaVCu18As3PO24 is unstable against decomposition into Cu3As2O8, TaPO5, V2AsO6, Cu and Cu2O. In this potential, at 100, 200 and 300 K TaVCu18As3PO24 is unstable, and would split into Cu, Cu2O, Cu3As2O8, TaPO5 and V3As2O9; at 450 and 600 K it is unstable, and would split into Cu2O, Cu3As2O8, CuAs2O4, TaPO5 and V3As2O9; at 750 K it is unstable, and would split into Cu2O, Cu3As2O8, TaPO5, V3As2O9 and As4O6 gas; at 900 K it is unstable, and would split into Cu2O, Cu3As2O8, TaPO5, VCuO3 and As4O6 gas.
